# Absorption with the atoms in motion: Mg5V4SeS12, polymorph S721

The nominal charges in Mg5V4SeS12 are Mg +2, V +4, Se -2 and S -2.

## Absorption with the atoms in motion, of Mg5V4SeS12 in polymorph S721

Structure: S721 (P1), 22 atoms
Spins: collinear, with opposed sublattices (V↑, V↓, V↓, V↓), held fully ordered at every temperature; U − J: V 4.6 eV, from the calculation of the Hubbard U

Displacing a supercell's atoms lets light drive transitions that the static crystal forbids, by momentum or by symmetry, and it shifts and smears the allowed ones. So the independent-particle spectrum of the main supercell of 66 atoms, from the calculation of the gap against temperature, is compared at rest and as displaced for 300 K. Each is VASP's, in r²SCAN+rVV10+U at the held density, on a 3×3×2 mesh of 9 distinct wave vectors, with Gaussians of 0.1 eV. It is used up to 4.38 eV, within which the empty bands cover every transition. The density comes from one wave vector and the mesh need not have the crystal's symmetry, so directions that should be alike can differ a little.

### At rest

The least gap on the mesh is 0.4923 eV. VASP printed these diagonal components:

```
  frequency dependent IMAGINARY DIELECTRIC FUNCTION (independent particle, no local field effects) density-density
     E(ev)      X         Y         Z
    0.000000    0.000000    0.000000    0.000000
    0.100000    0.000007    0.000021    0.000002
    0.200000    0.000001    0.000003    0.000000
    0.300000    0.000015    0.000017    0.000002
    0.400000    0.003552    0.005314    0.000481
    0.500000    0.185886    0.284639    0.024028
    0.600000    1.519689    2.338398    0.184663
    0.700000    1.935254    2.958737    0.219110
    0.800000    0.510864    0.617560    0.053018
    0.900000    0.735944    0.262866    0.068660
    1.000000    0.817477    0.556793    0.143400
    1.100000    0.726166    1.809248    0.354411
    1.200000    0.809623    2.347591    0.549795
    1.300000    1.110829    1.657232    0.720409
    1.400000    1.624307    3.358379    0.526929
    1.500000    2.454968    9.532679    0.426995
    1.600000    2.164322    8.917704    0.565948
    1.700000    2.043474    5.856578    1.152138
    1.800000    3.383591    7.967719    1.638080
    1.900000    3.297548    7.127592    1.206338
    2.000000    2.187557    3.615688    1.151906
    2.100000    3.537899    3.549113    1.697487
    2.200000    4.721099    3.317370    1.853959
    2.300000    4.406221    3.698366    1.682406
    2.400000    4.191395    4.632338    1.797600
    2.500000    3.673150    4.287336    1.705261
    2.600000    3.649161    4.704223    1.657294
    2.700000    4.290566    6.082467    1.676789
    2.800000    5.000347    5.189144    1.903833
    2.900000    5.785734    5.215736    2.235801
    3.000000    5.260117    4.794344    2.330234
    3.100000    5.047721    3.834532    2.443420
    3.200000    5.540730    3.865113    2.941106
    3.300000    6.073060    4.038115    3.511921
    3.400000    6.485760    4.409495    3.783324
    3.500000    6.153166    4.588326    3.790609
    3.600000    5.960846    4.747942    4.004197
    3.700000    6.421264    5.136975    4.166010
    3.800000    6.696513    5.216331    4.313223
    3.900000    6.789167    5.199209    4.375290
    4.000000    7.003355    5.003126    4.373538
    4.100000    7.391053    5.073137    4.469078
    4.200000    7.905963    5.454747    4.754715
    4.300000    8.099309    5.465285    5.062953
```

### At 300 K, snapshot 2

The least gap on the mesh is −0.0284 eV. VASP printed these diagonal components:

```
  frequency dependent IMAGINARY DIELECTRIC FUNCTION (independent particle, no local field effects) density-density
     E(ev)      X         Y         Z
    0.000000    0.000000   -0.000000    0.000000
    0.100000    0.895544    4.718997    0.099207
    0.200000    2.994790   18.848443    0.384023
    0.300000    1.662899   13.585682    0.301865
    0.400000    0.335858    2.156135    0.085578
    0.500000    0.742119    1.511892    0.170068
    0.600000    0.935624    1.437010    0.250052
    0.700000    1.080509    1.759725    0.312749
    0.800000    1.168028    1.843559    0.244077
    0.900000    0.790100    1.430543    0.214204
    1.000000    0.583980    1.732583    0.264651
    1.100000    0.873078    2.760971    0.512711
    1.200000    1.032202    2.756078    0.797029
    1.300000    1.256195    2.673896    0.871420
    1.400000    1.581348    3.502106    0.879570
    1.500000    2.182309    3.296350    0.974776
    1.600000    2.376853    2.590431    1.170574
    1.700000    2.488778    3.677797    1.310269
    1.800000    2.700923    3.827138    1.321671
    1.900000    2.793867    3.353481    1.292751
    2.000000    3.507650    3.601315    1.371756
    2.100000    4.424069    4.355053    1.509682
    2.200000    4.027754    4.421490    1.550649
    2.300000    3.438786    4.235220    1.694380
    2.400000    3.847656    5.037660    1.864139
    2.500000    4.302230    5.442267    1.975210
    2.600000    4.667840    5.182353    2.090408
    2.700000    5.005957    4.665743    2.193546
    2.800000    5.145305    4.021538    2.371005
    2.900000    5.425163    4.048173    2.588899
    3.000000    5.512108    4.636235    2.819981
    3.100000    5.625012    4.583076    3.107138
    3.200000    5.826099    4.258964    3.379445
    3.300000    5.793040    4.397758    3.541690
    3.400000    5.958684    4.503323    3.683231
    3.500000    6.220687    4.531743    4.004374
    3.600000    6.352175    4.849886    4.197643
    3.700000    6.470260    5.251290    4.371935
    3.800000    6.718814    5.368197    4.490905
    3.900000    6.950624    5.334026    4.530402
    4.000000    6.951185    5.331530    4.658575
    4.100000    7.065505    5.464536    4.778804
    4.200000    7.278375    5.579696    4.767063
    4.300000    7.339414    5.562744    4.860022
```

### At 300 K, snapshot 4

The least gap on the mesh is 0.5087 eV. VASP printed these diagonal components:

```
  frequency dependent IMAGINARY DIELECTRIC FUNCTION (independent particle, no local field effects) density-density
     E(ev)      X         Y         Z
    0.000000   -0.000000   -0.000000   -0.000000
    0.100000    0.000069    0.000142    0.000052
    0.200000    0.000181    0.000184    0.000048
    0.300000    0.004106    0.009259    0.000252
    0.400000    0.130357    0.300716    0.008796
    0.500000    0.724026    1.621980    0.065459
    0.600000    0.961792    2.220325    0.135577
    0.700000    0.737359    3.051968    0.147506
    0.800000    0.929201    5.629367    0.262797
    0.900000    0.628861    3.495046    0.249376
    1.000000    0.517724    1.118294    0.237256
    1.100000    0.833765    1.405044    0.260145
    1.200000    1.423823    3.948422    0.486584
    1.300000    1.854071    8.223691    0.798892
    1.400000    1.919214    9.290193    1.058632
    1.500000    1.968479    5.555625    1.307925
    1.600000    2.260969    4.540606    1.385578
    1.700000    2.548548    4.455777    1.423231
    1.800000    2.531108    5.575146    1.176311
    1.900000    2.888987    4.934423    1.146355
    2.000000    3.486430    4.609147    1.488965
    2.100000    3.774711    4.604385    1.516796
    2.200000    3.662919    4.030571    1.506894
    2.300000    3.455544    4.525350    1.571549
    2.400000    3.535467    4.306216    1.621086
    2.500000    4.034561    4.448520    1.751629
    2.600000    4.778214    4.107774    1.859957
    2.700000    5.052671    4.100304    1.963348
    2.800000    4.838385    4.410063    2.071319
    2.900000    4.483319    4.098722    2.159392
    3.000000    4.634565    4.229541    2.372793
    3.100000    5.317983    4.264833    2.640918
    3.200000    5.564787    4.137121    2.790033
    3.300000    5.727574    4.018568    2.995508
    3.400000    6.008917    4.240851    3.217057
    3.500000    6.138493    4.421661    3.496677
    3.600000    6.347418    4.482301    3.710636
    3.700000    6.577106    4.733626    3.859599
    3.800000    6.874794    4.991295    3.972912
    3.900000    6.812161    5.126784    4.214153
    4.000000    6.715862    5.254370    4.374453
    4.100000    6.974062    5.235316    4.536852
    4.200000    7.110429    5.325184    4.528990
    4.300000    7.156627    5.569308    4.583373
```

### The onset and the weight

VASP's data file has the same curves more finely. Averaged over the three directions, over steps of 0.02 eV, and over each pair of arrangements, they are:

```
E (eV), at rest, snapshots 2 and 4
0.02 0.0000 0.0732
0.04 0.0000 0.1762
0.06 0.0000 0.3397
0.08 0.0000 0.5935
0.10 0.0000 0.9599
0.12 0.0000 1.4447
0.14 0.0000 2.0260
0.16 0.0000 2.6503
0.18 0.0000 3.2363
0.20 0.0000 3.6911
0.22 0.0000 3.9340
0.24 0.0000 3.9196
0.26 0.0000 3.6513
0.28 0.0000 3.1808
0.30 0.0000 2.5927
0.32 0.0000 1.9808
0.34 0.0001 1.4268
0.36 0.0004 0.9853
0.38 0.0012 0.6803
0.40 0.0033 0.5102
0.42 0.0084 0.4559
0.44 0.0198 0.4892
0.46 0.0434 0.5782
0.48 0.0886 0.6923
0.50 0.1679 0.8045
0.52 0.2953 0.8957
0.54 0.4823 0.9562
0.56 0.7313 0.9861
0.58 1.0295 0.9934
0.60 1.3459 0.9902
0.62 1.6341 0.9891
0.64 1.8427 1.0011
0.66 1.9303 1.0345
0.68 1.8784 1.0948
0.70 1.6986 1.1832
0.72 1.4283 1.2953
0.74 1.1192 1.4199
0.76 0.8220 1.5389
0.78 0.5750 1.6308
0.80 0.3985 1.6757
0.82 0.2957 1.6610
0.84 0.2572 1.5853
0.86 0.2669 1.4589
0.88 0.3058 1.3012
0.90 0.3556 1.1356
0.92 0.4020 0.9842
0.94 0.4372 0.8636
0.96 0.4608 0.7831
0.98 0.4802 0.7445
1.00 0.5071 0.7444
1.02 0.5534 0.7764
1.04 0.6264 0.8337
1.06 0.7255 0.9105
1.08 0.8422 1.0029
1.10 0.9625 1.1083
1.12 1.0708 1.2240
1.14 1.1550 1.3471
1.16 1.2091 1.4749
1.18 1.2337 1.6058
1.20 1.2347 1.7412
1.22 1.2204 1.8857
1.24 1.1992 2.0449
1.26 1.1784 2.2222
1.28 1.1644 2.4150
1.30 1.1642 2.6122
1.32 1.1872 2.7955
1.34 1.2474 2.9434
1.36 1.3634 3.0374
1.38 1.5562 3.0675
1.40 1.8429 3.0354
1.42 2.2282 2.9547
1.44 2.6969 2.8463
1.46 3.2103 2.7323
1.48 3.7100 2.6302
1.50 4.1293 2.5490
1.52 4.4085 2.4894
1.54 4.5108 2.4469
1.56 4.4321 2.4164
1.58 4.2031 2.3961
1.60 3.8813 2.3887
1.62 3.5379 2.3996
1.64 3.2410 2.4337
1.66 3.0420 2.4913
1.68 2.9688 2.5670
1.70 3.0246 2.6505
1.72 3.1935 2.7297
1.74 3.4471 2.7942
1.76 3.7488 2.8372
1.78 4.0566 2.8566
1.80 4.3244 2.8543
1.82 4.5057 2.8351
1.84 4.5611 2.8057
1.86 4.4678 2.7738
1.88 4.2283 2.7479
1.90 3.8732 2.7363
1.92 3.4563 2.7455
1.94 3.0423 2.7793
1.96 2.6915 2.8379
1.98 2.4467 2.9175
2.00 2.3259 3.0112
2.02 2.3228 3.1097
2.04 2.4137 3.2029
2.06 2.5662 3.2808
2.08 2.7468 3.3354
2.10 2.9267 3.3623
2.12 3.0833 3.3610
2.14 3.2018 3.3356
2.16 3.2750 3.2939
2.18 3.3037 3.2458
2.20 3.2961 3.2007
2.22 3.2667 3.1658
2.24 3.2336 3.1443
2.26 3.2145 3.1366
2.28 3.2230 3.1404
2.30 3.2641 3.1540
2.32 3.3324 3.1766
2.34 3.4129 3.2089
2.36 3.4855 3.2522
2.38 3.5310 3.3063
2.40 3.5379 3.3690
2.42 3.5054 3.4359
2.44 3.4426 3.5017
2.46 3.3646 3.5621
2.48 3.2871 3.6146
2.50 3.2234 3.6586
2.52 3.1823 3.6948
2.54 3.1698 3.7244
2.56 3.1900 3.7481
2.58 3.2461 3.7667
2.60 3.3390 3.7809
2.62 3.4652 3.7922
2.64 3.6143 3.8021
2.66 3.7692 3.8119
2.68 3.9088 3.8215
2.70 4.0136 3.8301
2.72 4.0722 3.8357
2.74 4.0857 3.8367
2.76 4.0682 3.8321
2.78 4.0426 3.8225
2.80 4.0333 3.8096
2.82 4.0582 3.7962
2.84 4.1224 3.7856
2.86 4.2172 3.7811
2.88 4.3218 3.7857
2.90 4.4098 3.8014
2.92 4.4571 3.8294
2.94 4.4485 3.8692
2.96 4.3817 3.9189
2.98 4.2680 3.9753
3.00 4.1282 4.0341
3.02 3.9878 4.0911
3.04 3.8705 4.1430
3.06 3.7931 4.1880
3.08 3.7629 4.2256
3.10 3.7774 4.2561
3.12 3.8259 4.2803
3.14 3.8942 4.2986
3.16 3.9694 4.3115
3.18 4.0437 4.3201
3.20 4.1157 4.3261
3.22 4.1889 4.3326
3.24 4.2678 4.3426
3.26 4.3544 4.3589
3.28 4.4468 4.3824
3.30 4.5408 4.4127
3.32 4.6312 4.4477
3.34 4.7142 4.4853
3.36 4.7871 4.5239
3.38 4.8473 4.5627
3.40 4.8917 4.6021
3.42 4.9169 4.6423
3.44 4.9212 4.6833
3.46 4.9061 4.7243
3.48 4.8775 4.7642
3.50 4.8444 4.8022
3.52 4.8175 4.8383
3.54 4.8060 4.8737
3.56 4.8162 4.9101
3.58 4.8501 4.9488
3.60 4.9053 4.9901
3.62 4.9755 5.0335
3.64 5.0520 5.0780
3.66 5.1258 5.1225
3.68 5.1897 5.1668
3.70 5.2407 5.2106
3.72 5.2802 5.2537
3.74 5.3127 5.2955
3.76 5.3436 5.3350
3.78 5.3758 5.3710
3.80 5.4085 5.4025
3.82 5.4376 5.4289
3.84 5.4582 5.4505
3.86 5.4671 5.4679
3.88 5.4646 5.4823
3.90 5.4545 5.4946
3.92 5.4426 5.5055
3.94 5.4346 5.5155
3.96 5.4344 5.5251
3.98 5.4432 5.5354
4.00 5.4604 5.5479
4.02 5.4844 5.5646
4.04 5.5139 5.5866
4.06 5.5491 5.6138
4.08 5.5921 5.6445
4.10 5.6452 5.6757
4.12 5.7104 5.7040
4.14 5.7872 5.7272
4.16 5.8719 5.7442
4.18 5.9580 5.7561
4.20 6.0376 5.7650
4.22 6.1035 5.7737
4.24 6.1519 5.7848
4.26 6.1828 5.8001
4.28 6.2000 5.8203
4.30 6.2090 5.8455
4.32 6.2140 5.8750
4.34 6.2169 5.9078
4.36 6.2174 5.9428
```

Each is summed from zero, a row standing for 0.01 eV on either side, and the table gives the photon energy by which the area reaches each value. Areas are used since the mesh leaves spikes in the curve itself.

| Area under ε₂ from zero (eV) | Reached at rest by (eV) | At 300 K, snapshots 2 and 4 (eV) | Shift (meV) |
| --- | --- | --- | --- |
| 0.01 | 0.521 | 0.065 | −456 |
| 0.03 | 0.561 | 0.097 | −464 |
| 0.1 | 0.620 | 0.144 | −476 |
| 0.3 | 0.737 | 0.209 | −528 |
| 1 | 1.456 | 0.690 | −766 |
| 3 | 1.996 | 1.736 | −260 |

The area in each window, in eV, shows how the motion changes the absorption there.

| Window (eV) | At rest | At 300 K |
| --- | --- | --- |
| 0.0 to 0.5 | 0.0050 | 0.8134 |
| 0.5 to 1.0 | 0.4162 | 0.5795 |
| 1.0 to 1.5 | 0.7380 | 1.0179 |
| 1.5 to 2.0 | 1.8504 | 1.3342 |
| 2.0 to 2.5 | 1.5802 | 1.6446 |
| 2.5 to 3.0 | 1.9512 | 1.9060 |
| 3.0 to 3.5 | 2.1764 | 2.2025 |
| 3.5 to 4.0 | 2.6138 | 2.6282 |

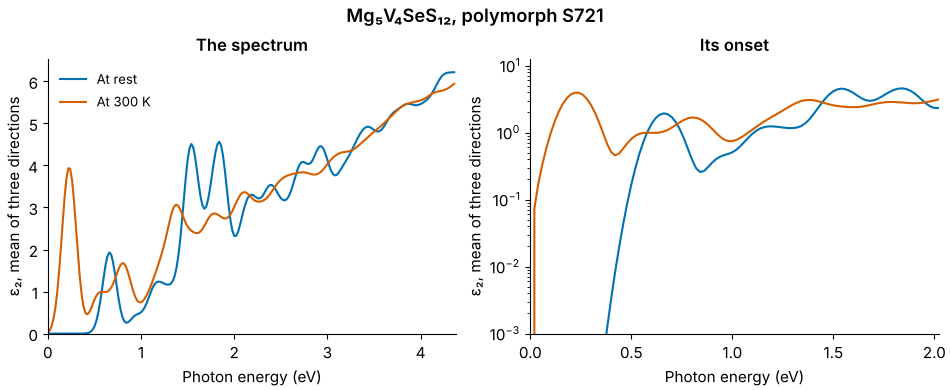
The imaginary part of the permittivity in a supercell of 66 atoms of PET-MAD's structure, at rest and displaced as at 300 K, on a linear and a logarithmic scale. Both curves have the same Gaussian smearing of 0.1 eV.

### Limits

In 1 of the 2 displaced arrangements the gap closes to 0.2 eV or less. Transitions across it, and among the levels that the smearing partly fills, give the weight near zero energy, which is beyond what frozen displacements can describe. The shifts count that weight, so they are only formal, and their bars don't cover this.

Both curves are for PET-MAD's version of the structure, and not DFT's. At rest its gap is 0.41 eV where DFT's structure has 0.97 eV, and DFT's root mean square force on it is 0.92 eV/Å. So its band edges and its spectrum at rest differ from the polymorph's own, which no bar covers.

The mesh's least gap at rest is 0.49 eV, against 0.41 eV at the wave vectors where the gap's shift is followed. A mesh this coarse can leave false peaks in either curve, and no finer one was tried.

The smallest areas can follow the smearing's tail and each arrangement's outermost levels, whose least gaps on the mesh are −0.03 and 0.51 eV. Those depend on the supercell's size, so these shifts aren't the gap's.

Electrons and holes don't interact, the gap is that of r²SCAN+rVV10+U, and spin–orbit coupling, thermal expansion and polar waves longer than the supercell are left out.

Only one pair of arrangements was calculated, so there are no error bars.

The arrangements are snapshots of classical dynamics in PET-MAD, with no zero-point motion. The farthest that an atom lies from its site in each is 0.43 and 0.30 Å.

### Wall time and hardware

VASP, r²SCAN+rVV10+U with spin, self-consistent density and optical spectrum of a supercell of 66 atoms: 25 min of wall time in one run, on 60 virtual x86-64 CPUs of shared hosts, with one rank on each or on every other one
VASP, r²SCAN+rVV10+U with spin, self-consistent density and optical spectrum of a supercell of 66 atoms: a median of 47 min of wall time each (39 to 48 over 3 runs, to the nearest minute), on 16 virtual x86-64 CPUs of shared hosts
